# Growing a film: the amorphous limit and substrates: BaReMo5, polymorph F1

BaReMo5 is treated as an alloy, with no charges.

Five copies of S1, of 126 atoms each, were melted in the learned potential at 4000 K, which is superheated and no melting point, and held there for 8 ps. Each liquid was relaxed as it stood, and also cooled from 3000 to 800 K at 68.8 K/ps and then relaxed.

To melt it, the crystal was expanded and heated in steps. The slowest element's mean square displacement in each step, as the median of the five, and then in each held liquid over its second half:
```
1200 K  0.16 Å²
1600 K  0.28 Å²
2000 K  0.27 Å²
2500 K  0.36 Å²
3200 K  1.43 Å²
4000 K  9.87 Å²
in the liquids: 22.9 20.3 16.3 14.3 18.8 Å²
```

Energies in meV/atom at 0 K. Strongest Bragg peak (S1 has 1.00; above 0.5 not counted as a glass).
```
melt  quench   E - E(S1)  V/V(S1)  Bragg peak
   1  at once     +429.8     0.99        0.16
   2  at once     +499.4     0.96        0.19
   3  at once     +430.4     0.95        0.20
   4  at once     +451.7     0.97        0.15
   5  at once     +459.1     0.99        0.34
   1  cooled      +366.7     0.93        0.29
   2  cooled      +390.4     0.93        0.20
   3  cooled      +376.0     0.94        0.38
   4  cooled      +389.6     0.95        0.19
   5  cooled      +396.7     0.94        0.17
at once: 5 glasses, lowest +429.8, mean +454.1, standard deviation 28.4
cooled: 5 glasses, lowest +366.7, mean +383.9, standard deviation 12.2
```

The samples are small and were cooled in picoseconds, so a real amorphous film would lie lower, and the limit is an upper bound. The standard deviation is between melts, and leaves out the error of the potential. Only lattices were compared, with nothing calculated of the interface or of reactions at it. Matches in large cells often arise by chance.

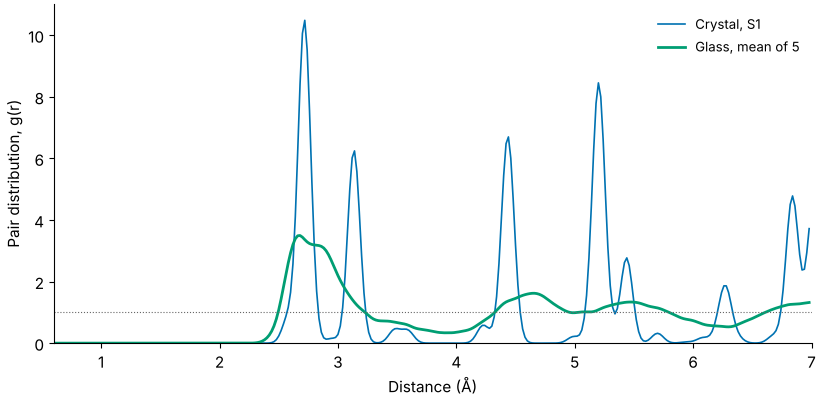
The pair distribution of all atoms in S1 and in the cooled glasses, broadened by 0.05 Å.

Each close polymorph's matches follow. Planes are indexed in the conventional cell on the first line, and a positive strain stretches the film.

```
F1: P4/nmm, a b c 4.424 4.424 46.574, angles 90.0 90.0 90.0, from DFT, at this ordering's positions with shared sites taken as one
substrate  face        film plane  cells, film:substrate  area (Å²)  film's strains (%)
KCl        (0 0 1)     (0 0 1)                       1:1       19.4  -0.43 -0.43
BaF2       (0 0 1)     (0 0 1)                       1:1       19.0  -1.46 -1.46
LiF        (0 0 1)     (0 0 1)                       2:5       39.5  +0.50 +0.50
substrates that match: 3 of 29
```

Those substrates' conventional cells, in Å, as relaxed in r²SCAN+rVV10:
```
KCl      Fm-3m     6.230 6.230 6.230
BaF2     Fm-3m     6.166 6.166 6.166
LiF      Fm-3m     3.977 3.977 3.977
```
